# Growing a film: the amorphous limit and substrates: YbTi6CoSbAuF36, polymorph F3

The nominal charges in YbTi6CoSbAuF36 are Yb +3, Ti +4, Co +3, Sb +3, Au +3 and F -1.

Five copies of S1, of 138 atoms each, were melted in the learned potential at 2000 K, which is superheated and no melting point, and held there for 8 ps. Each liquid was relaxed as it stood, and also cooled from 1500 to 400 K at 34.4 K/ps and then relaxed.

To melt it, the crystal was expanded and heated in steps. The slowest element's mean square displacement in each step, as the median of the five, and then in each held liquid over its second half:
```
1200 K  0.51 Å²
1600 K  2.16 Å²
2000 K  6.13 Å²
in the liquids: 9.1 4.9 4.2 2.4 10.1 Å²
```

Energies in meV/atom at 0 K. Strongest Bragg peak (S1 has 0.37; above 0.5 not counted as a glass, a test that a recrystallised sample would pass here). Share of the nominal anions bonded to another one.
```
melt  quench   E - E(S1)  V/V(S1)  Bragg peak  paired anions
   1  at once      +69.7     1.03        0.13           0.00
   2  at once      +55.2     1.10        0.13           0.00
   3  at once      +51.4     1.04        0.11           0.00
   4  at once      +57.4     1.12        0.13           0.00  one element hardly moved, left out
   5  at once      +56.1     1.09        0.12           0.00
   1  cooled       +50.7     1.24        0.12           0.00
   2  cooled       +54.9     1.20        0.10           0.00
   3  cooled       +44.9     1.22        0.10           0.00
   4  cooled       +44.7     1.25        0.12           0.00  one element hardly moved, left out
   5  cooled       +43.6     1.22        0.13           0.00
at once: 4 glasses, lowest +51.4, mean +58.1, standard deviation 8.0
cooled: 4 glasses, lowest +43.6, mean +48.5, standard deviation 5.3
```

The samples are small and were cooled in picoseconds, so a real amorphous film would lie lower, and the limit is an upper bound. The standard deviation is between melts, and leaves out the error of the potential. Only lattices were compared, with nothing calculated of the interface or of reactions at it. Matches in large cells often arise by chance.

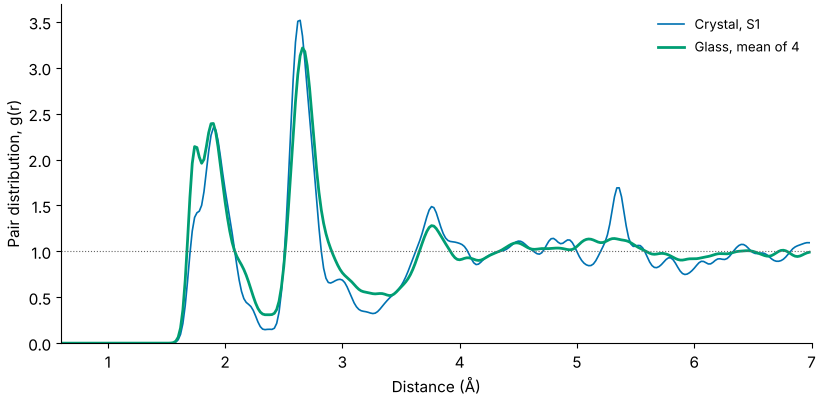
The pair distribution of all atoms in S1 and in the cooled glasses, broadened by 0.05 Å.

Each close polymorph's matches follow. Planes are indexed in the conventional cell on the first line, and a positive strain stretches the film.

```
F3: P1, a b c 5.195 10.515 12.563, angles 112.5 98.5 95.5, from DFT, at this ordering's positions with shared sites taken as one
substrate  face        film plane  cells, film:substrate  area (Å²)  film's strains (%)
MgO        (1 1 0)     (0 1 0)                       1:5       62.0  -1.13 -2.89
Al2O3      (1 1 -2 0)  (0 0 1)                       2:3      106.6  -0.37 -1.58
substrates that match: 2 of 29
```

```
S22: P1, a b c 5.343 11.240 11.747, angles 62.3 82.8 83.2, from DFT
substrate  face        film plane  cells, film:substrate  area (Å²)  film's strains (%)
GaP        (0 0 1)     (0 1 -1)                      1:7      103.5  +1.83 -2.25
Si         (0 0 1)     (0 1 -1)                      1:7      103.4  +1.74 -2.34
SiC        (0 0 0 1)   (0 1 -1)                     1:13      106.4  +2.67 -0.39
CaF2       (0 0 1)     (0 1 -1)                      1:7      102.5  +1.34 -2.73
substrates that match: 4 of 29
```

```
S30: P1, a b c 5.459 11.372 11.762, angles 118.4 93.1 100.9, from DFT
substrate  face        film plane  cells, film:substrate  area (Å²)  film's strains (%)
ZnO        (0 0 0 1)   (0 1 -1)                      1:7       63.3  +2.53 -1.78
GaP        (1 1 0)     (0 1 -2)                      1:5      104.6  +0.71 -1.93
Si         (1 1 0)     (0 1 -2)                      1:5      104.4  +0.62 -2.01
SrTiO3     (1 1 0)     (0 1 -2)                      1:5      107.4  +2.04 -0.63
Pt         (1 1 1)     (0 1 -2)                     1:16      106.9  +2.34 -1.34
CaF2       (1 1 0)     (0 1 -2)                      1:5      103.6  +0.22 -2.40
substrates that match: 6 of 29
```

```
F2: P1, a b c 5.338 11.095 11.564, angles 82.7 85.9 76.2, from DFT, at this ordering's positions with shared sites taken as one
substrate  face        film plane  cells, film:substrate  area (Å²)  film's strains (%)
SiC        (0 0 0 1)   (0 0 1)                       1:7       57.3  -0.07 -0.35
AlN        (0 0 0 1)   (0 0 1)                       1:7       58.3  +0.83 +0.54
LaAlO3     (0 1 -1 2)  (0 0 1)                       2:4      114.4  +0.10 -0.70
CaF2       (0 0 1)     (0 0 1)                       2:8      117.2  +1.42 +0.44
Si         (0 0 1)     (0 0 1)                       2:8      118.1  +1.83 +0.85
GaP        (0 0 1)     (0 0 1)                       2:8      118.3  +1.91 +0.93
substrates that match: 6 of 29
```

```
S60: P1, a b c 7.928 8.856 9.596, angles 91.2 99.8 96.8, from DFT
substrate  face        film plane  cells, film:substrate  area (Å²)  film's strains (%)
MgO        (1 1 1)     (0 1 -1)                     1:13       98.7  -0.08 -1.49
MgF2       (1 1 0)     (1 0 -1)                      1:5       98.4  +0.97 -2.59
Cu         (1 1 1)     (1 0 -1)                     1:19      104.3  +2.75 +1.42
LiF        (0 0 1)     (1 0 -1)                     1:13      102.8  +2.81 -0.10
substrates that match: 4 of 29
```

```
F1: P1, a b c 5.386 11.508 11.598, angles 110.6 95.3 92.1, from DFT, at this ordering's positions with shared sites taken as one
substrate  face        film plane  cells, film:substrate  area (Å²)  film's strains (%)
CaF2       (1 1 0)     (0 0 1)                       1:3       62.1  +2.02 -1.65
Si         (1 1 0)     (0 0 1)                       1:3       62.6  +2.43 -1.26
GaP        (1 1 0)     (0 0 1)                       1:3       62.8  +2.51 -1.18
substrates that match: 3 of 29
```

```
S31: P1, a b c 5.435 11.253 11.529, angles 61.7 85.4 88.4, from DFT
substrate  face        film plane  cells, film:substrate  area (Å²)  film's strains (%)
SrTiO3     (0 0 1)     (0 0 1)                       1:4       60.7  +1.89 -2.49
NaCl       (0 0 1)     (0 0 1)                       1:4       61.6  +2.63 -1.79
CaF2       (1 1 0)     (0 0 1)                       1:3       62.1  +2.67 -1.00
substrates that match: 3 of 29
```

```
S24: P1, a b c 5.344 10.964 12.256, angles 64.1 85.6 85.5, from DFT
substrate  face        film plane  cells, film:substrate  area (Å²)  film's strains (%)
AlN        (0 0 0 1)   (0 1 1)                       1:8       66.6  +0.70 +0.07
SiC        (0 0 0 1)   (0 1 1)                       1:8       65.5  -0.19 -0.82
Si         (0 0 1)     (0 2 1)                       1:8      118.1  +2.96 -2.57
CaF2       (0 0 1)     (0 2 1)                       1:8      117.2  +2.55 -2.96
substrates that match: 4 of 29
```

```
S10: P1, a b c 5.302 10.858 12.322, angles 111.1 97.4 92.2, from DFT
substrate  face        film plane  cells, film:substrate  area (Å²)  film's strains (%)
LaAlO3     (0 1 -1 2)  (0 0 1)                       1:2       57.2  +1.95 -2.52
AlN        (0 0 0 1)   (0 1 -2)                     1:13      108.3  +1.40 -2.31
MgO        (1 1 1)     (0 0 1)                      2:15      113.8  +0.66 -1.70
SiC        (0 0 0 1)   (0 0 1)                      2:14      114.6  +1.87 -2.25
substrates that match: 4 of 29
```

Those substrates' conventional cells, in Å, as relaxed in r²SCAN+rVV10:
```
MgO      Fm-3m     4.187 4.187 4.187
Al2O3    R-3c      4.750 4.750 12.962
GaP      F-43m     5.439 5.439 5.439
Si       Fd-3m     5.434 5.434 5.434
SiC      P6_3mc    3.074 3.074 10.063
CaF2     Fm-3m     5.413 5.413 5.413
ZnO      P6_3mc    3.231 3.231 5.201
SrTiO3   Pm-3m     3.897 3.897 3.897
Pt       Fm-3m     3.929 3.929 3.929
AlN      P6_3mc    3.101 3.101 4.969
LaAlO3   R-3c      5.351 5.351 13.075
MgF2     P4_2/mnm  4.595 4.595 3.030
Cu       Fm-3m     3.561 3.561 3.561
LiF      Fm-3m     3.977 3.977 3.977
NaCl     Fm-3m     5.551 5.551 5.551
```
